# Charges and bonding: MgTiH2N, polymorph S1

The nominal charges in MgTiH2N are Mg +2, Ti +3, H -1 and N -3.

Values are for ordering S1 (Cc) alone. It stands for 100% of this polymorph's weight at 300 K, which includes any orderings that have no DFT of their own.

Bader's analysis divides space at the surfaces across which the electron density has no gradient, so that each nucleus has a basin. The basins were found in the density of all electrons, rebuilt from the projector-augmented waves, with the weights of Yu and Trinkle in critic2. The smooth valence density was then added up in them, since a grid can't resolve the cusps at the nuclei.

The cell has 60 atoms, and these vectors in Å, which fix the axes x, y and z and all fractional coordinates: a₁ = (4.5297, -2.6155, -0.0002); a₂ = (4.5297, 2.6155, -0.0002); a₃ = (-3.0184, 0.0000, 22.4602). The density is that of r²SCAN+rVV10 in VASP at 600 eV, on a 7×7×2 mesh of k-points, and is tabulated on a grid of 90×90×384 points.

```
       N       E                     dE             d eps       ncg     rms          rms(c)
DAV:   1    -0.473549517058E+03   -0.47355E+03   -0.96850E+00 19864   0.213E+01    0.511E+00
DAV:   2    -0.473590077625E+03   -0.40561E-01   -0.27589E+00 19976   0.235E+01    0.605E+00
DAV:   3    -0.472902732784E+03    0.68734E+00   -0.14241E+00 20312   0.130E+01    0.139E+00
DAV:   4    -0.472899776029E+03    0.29568E-02   -0.15914E-01 21024   0.366E+00    0.781E-01
DAV:   5    -0.472901427700E+03   -0.16517E-02   -0.59088E-02 21304   0.218E+00    0.565E-01
DAV:   6    -0.472897944574E+03    0.34831E-02   -0.19836E-02 21432   0.131E+00    0.154E-01
DAV:   7    -0.472898391792E+03   -0.44722E-03   -0.56384E-03 20768   0.550E-01    0.104E-01
DAV:   8    -0.472898409579E+03   -0.17787E-04   -0.11957E-03 20968   0.340E-01    0.620E-02
DAV:   9    -0.472898435586E+03   -0.26008E-04   -0.37377E-04 19344   0.158E-01    0.250E-02
DAV:  10    -0.472898430504E+03    0.50823E-05   -0.65587E-05 11560   0.850E-02
   1 F= -.47289843E+03 E0= -.47288503E+03  d E =-.267918E-01
```

This is critic2's table, with the atoms in order of atomic number. Volumes are in bohr³, each of 0.14818 Å³. The last column has the valence electrons in each basin, and the columns cp, ncp and mult, which label the sites, aren't used. Nor are Pop and Lap, the sums of the whole density and its Laplacian, which the cusps spoil.

```
* Integrated atomic properties
# Integrable properties 1 to 4
# Id   cp   ncp   Name  Z   mult     Volume            Pop             Lap          electrons
  1    1    1      H    1   --   4.10564585E+01  1.68370045E+00  3.40784763E-01  1.68266349E+00
  2    2    2      H    1   --   7.91560949E+01  1.82442234E+00  6.74227224E-01  1.80539938E+00
  3    3    3      H    1   --   5.14830178E+01  1.78383940E+00 -4.61220876E-01  1.76648629E+00
  4    4    4      H    1   --   7.28395719E+01  1.82142334E+00  1.37794079E-01  1.79889302E+00
  5    5    1      H    1   --   4.10564585E+01  1.68370045E+00  3.40784763E-01  1.68266349E+00
  6    6    5      H    1   --   7.91584535E+01  1.82444770E+00  8.00677922E-01  1.80542170E+00
  7    7    3      H    1   --   5.14830178E+01  1.78383940E+00 -4.61220876E-01  1.76648629E+00
  8    8    4      H    1   --   7.28395719E+01  1.82142334E+00  1.37794079E-01  1.79889302E+00
  9    9    6      H    1   --   4.10127379E+01  1.68382525E+00  3.83438679E-01  1.68278314E+00
  10   10   5      H    1   --   7.91584535E+01  1.82444770E+00  8.00677922E-01  1.80542170E+00
  11   11   7      H    1   --   5.15066575E+01  1.78404344E+00 -1.72856541E-01  1.76667435E+00
  12   12   8      H    1   --   7.28576273E+01  1.82148829E+00  3.01396042E+00  1.79896809E+00
  13   13   6      H    1   --   4.10127379E+01  1.68382525E+00  3.83438679E-01  1.68278314E+00
  14   14   9      H    1   --   8.19882034E+01  1.84940631E+00 -6.85061987E-01  1.83169954E+00
  15   15   7      H    1   --   5.15066575E+01  1.78404344E+00 -1.72856541E-01  1.76667435E+00
  16   16   8      H    1   --   7.28576273E+01  1.82148829E+00  3.01396042E+00  1.79896809E+00
  17   17   10     H    1   --   4.10587789E+01  1.68348261E+00  6.25392375E-02  1.68245912E+00
  18   18   9      H    1   --   8.19882034E+01  1.84940631E+00 -6.85061987E-01  1.83169954E+00
  19   19   11     H    1   --   5.14744688E+01  1.78384477E+00 -1.21173040E-01  1.76648462E+00
  20   20   12     H    1   --   7.28305343E+01  1.82139241E+00  2.75272140E+00  1.79885670E+00
  21   21   10     H    1   --   4.10587789E+01  1.68348261E+00  6.25392375E-02  1.68245912E+00
  22   22   2      H    1   --   7.91560949E+01  1.82442234E+00  6.74227224E-01  1.80539938E+00
  23   23   11     H    1   --   5.14744688E+01  1.78384477E+00 -1.21173040E-01  1.76648462E+00
  24   24   12     H    1   --   7.28305343E+01  1.82139241E+00  2.75272140E+00  1.79885670E+00
  25   25   13     N    7   --   9.29436397E+01  8.93853207E+00 -5.18168003E-02  6.90676724E+00
  26   26   14     N    7   --   7.53217613E+01  8.79414203E+00 -5.55480985E-04  6.79697763E+00
  27   27   15     N    7   --   9.29318407E+01  8.93245567E+00  2.87641195E-01  6.90654169E+00
  28   28   16     N    7   --   7.53152472E+01  8.79364662E+00  1.21567290E-02  6.79719435E+00
  29   29   15     N    7   --   9.29318407E+01  8.93245567E+00  2.87641195E-01  6.90654169E+00
  30   30   16     N    7   --   7.53152472E+01  8.79364662E+00  1.21567291E-02  6.79719435E+00
  31   31   17     N    7   --   9.29300488E+01  8.93452211E+00  6.69616045E-02  6.90648654E+00
  32   32   18     N    7   --   7.55372667E+01  8.81508668E+00  5.72827495E-02  6.81307338E+00
  33   33   17     N    7   --   9.29300488E+01  8.93452211E+00  6.69616045E-02  6.90648654E+00
  34   34   18     N    7   --   7.55372667E+01  8.81508668E+00  5.72827495E-02  6.81307338E+00
  35   35   13     N    7   --   9.29436397E+01  8.93853207E+00 -5.18168003E-02  6.90676724E+00
  36   36   14     N    7   --   7.53217613E+01  8.79414203E+00 -5.55481624E-04  6.79697763E+00
  37   37   19     Mg   12  --   3.71555225E+01  1.02905905E+01  3.88700160E-01  3.84165855E-01
  38   38   20     Mg   12  --   3.55113395E+01  1.03730004E+01 -1.16642464E+00  3.62746412E-01
  39   39   21     Mg   12  --   3.71560178E+01  1.02903702E+01  3.74126604E-01  3.84184836E-01
  40   40   20     Mg   12  --   3.55113395E+01  1.03730004E+01 -1.16642464E+00  3.62746412E-01
  41   41   21     Mg   12  --   3.71560178E+01  1.02903702E+01  3.74126604E-01  3.84184836E-01
  42   42   22     Mg   12  --   3.55156892E+01  1.03311930E+01 -9.39297505E-02  3.62790144E-01
  43   43   23     Mg   12  --   3.91791571E+01  1.10430063E+01 -5.49335260E+00  3.71407491E-01
  44   44   22     Mg   12  --   3.55156892E+01  1.03311930E+01 -9.39297505E-02  3.62790144E-01
  45   45   23     Mg   12  --   3.91791571E+01  1.10430063E+01 -5.49335260E+00  3.71407491E-01
  46   46   24     Mg   12  --   3.55451905E+01  1.02898425E+01 -1.99651261E-01  3.62846838E-01
  47   47   19     Mg   12  --   3.71555225E+01  1.02905905E+01  3.88700160E-01  3.84165855E-01
  48   48   24     Mg   12  --   3.55451905E+01  1.02898425E+01 -1.99651261E-01  3.62846838E-01
  49   49   25     Ti   22  --   5.11312231E+01  1.96746552E+01 -1.37239842E-01  1.00737967E+01
  50   50   26     Ti   22  --   6.03824149E+01  1.98622798E+01 -1.08102729E-01  1.04157892E+01
  51   51   25     Ti   22  --   5.11312231E+01  1.96746552E+01 -1.37239842E-01  1.00737967E+01
  52   52   26     Ti   22  --   6.03824149E+01  1.98622798E+01 -1.08102728E-01  1.04157892E+01
  53   53   27     Ti   22  --   5.08080940E+01  1.94033932E+01 -1.41470045E-01  1.00635721E+01
  54   54   28     Ti   22  --   6.03799780E+01  1.97831253E+01 -7.80939541E-02  1.04160382E+01
  55   55   27     Ti   22  --   5.08080940E+01  1.94033932E+01 -1.41470045E-01  1.00635721E+01
  56   56   28     Ti   22  --   6.03799780E+01  1.97831253E+01 -7.80939541E-02  1.04160382E+01
  57   57   29     Ti   22  --   5.11184279E+01  1.96247488E+01 -1.08796948E-01  1.00734740E+01
  58   58   30     Ti   22  --   6.03832665E+01  1.99563592E+01 -3.33266286E-01  1.04153582E+01
  59   59   29     Ti   22  --   5.11184279E+01  1.96247488E+01 -1.08796948E-01  1.00734740E+01
  60   60   30     Ti   22  --   6.03832665E+01  1.99563592E+01 -3.33266286E-01  1.04153582E+01
------------------------------------------------------------------------------------------------
  Sum                            3.59133746E+03  5.10992532E+02 -1.40665257E-12  2.52000000E+02
```

critic2 took 8.4 s, reading the grids included, with 16 threads (Intel(R) Xeon(R) Processor).

The basins hold 252.001 of the cell's 252 valence electrons, and fill 532.18 of its 532.18 Å³. An atom's charge is the valence count that the calculation gives it, less the electrons N in its basin. Its radius is that of a sphere of the basin's volume.

| Site | Atoms | Fractional position | Valence | N | Charge (e) | Volume (Å³) | Radius (Å) |
| --- | --- | --- | --- | --- | --- | --- | --- |
| Mg1 | 2 | 0.903 0.736 0.734 | 2 | 0.384 | +1.616 | 5.51 | 1.10 |
| Mg2 | 2 | 0.630 0.789 0.903 | 2 | 0.363 | +1.637 | 5.26 | 1.08 |
| Mg3 | 2 | 0.403 0.570 0.234 | 2 | 0.384 | +1.616 | 5.51 | 1.10 |
| Mg4 | 2 | 0.293 0.463 0.903 | 2 | 0.363 | +1.637 | 5.26 | 1.08 |
| Mg5 | 2 | 0.078 0.244 0.258 | 2 | 0.371 | +1.629 | 5.81 | 1.11 |
| Mg6 | 2 | 0.955 0.126 0.903 | 2 | 0.363 | +1.637 | 5.27 | 1.08 |
| Ti1 | 2 | 0.664 0.495 0.012 | 12 | 10.074 | +1.926 | 7.58 | 1.22 |
| Ti2 | 2 | 0.866 0.363 0.618 | 12 | 10.416 | +1.584 | 8.95 | 1.29 |
| Ti3 | 2 | 0.328 0.162 0.012 | 12 | 10.064 | +1.936 | 7.53 | 1.22 |
| Ti4 | 2 | 0.530 0.031 0.618 | 12 | 10.416 | +1.584 | 8.95 | 1.29 |
| Ti5 | 2 | 0.996 0.830 0.012 | 12 | 10.073 | +1.927 | 7.57 | 1.22 |
| Ti6 | 2 | 0.198 0.699 0.618 | 12 | 10.415 | +1.585 | 8.95 | 1.29 |
| H1 | 2 | 0.547 0.704 0.651 | 1 | 1.683 | -0.683 | 6.08 | 1.13 |
| H2 | 2 | 0.945 0.778 0.860 | 1 | 1.805 | -0.805 | 11.73 | 1.41 |
| H3 | 2 | 0.915 0.369 0.701 | 1 | 1.766 | -0.766 | 7.63 | 1.22 |
| H4 | 2 | 0.603 0.730 0.775 | 1 | 1.799 | -0.799 | 10.79 | 1.37 |
| H5 | 2 | 0.445 0.612 0.360 | 1 | 1.805 | -0.805 | 11.73 | 1.41 |
| H6 | 2 | 0.209 0.380 0.651 | 1 | 1.683 | -0.683 | 6.08 | 1.13 |
| H7 | 2 | 0.536 0.059 0.701 | 1 | 1.767 | -0.767 | 7.63 | 1.22 |
| H8 | 2 | 0.250 0.437 0.775 | 1 | 1.799 | -0.799 | 10.80 | 1.37 |
| H9 | 2 | 0.110 0.277 0.355 | 1 | 1.832 | -0.832 | 12.15 | 1.43 |
| H10 | 2 | 0.871 0.042 0.651 | 1 | 1.683 | -0.683 | 6.08 | 1.13 |
| H11 | 2 | 0.225 0.749 0.701 | 1 | 1.766 | -0.766 | 7.63 | 1.22 |
| H12 | 2 | 0.897 0.083 0.775 | 1 | 1.799 | -0.799 | 10.79 | 1.37 |
| N1 | 2 | 0.643 0.145 0.960 | 5 | 6.907 | -1.907 | 13.77 | 1.49 |
| N2 | 2 | 0.846 0.680 0.564 | 5 | 6.797 | -1.797 | 11.16 | 1.39 |
| N3 | 2 | 0.813 0.312 0.460 | 5 | 6.907 | -1.907 | 13.77 | 1.49 |
| N4 | 2 | 0.347 0.513 0.064 | 5 | 6.797 | -1.797 | 11.16 | 1.39 |
| N5 | 2 | 0.476 0.980 0.460 | 5 | 6.907 | -1.907 | 13.77 | 1.49 |
| N6 | 2 | 0.013 0.180 0.065 | 5 | 6.813 | -1.813 | 11.19 | 1.39 |

For an error bar the charges were found again in r²SCAN with lighter settings: 500 eV, a 5×5×1 mesh, a grid of 72×72×320 points and no rVV10.

```
* Integrated atomic properties
# Integrable properties 1 to 4
# Id   cp   ncp   Name  Z   mult     Volume            Pop             Lap          electrons
  1    1    1      H    1   --   4.10776548E+01  1.68489633E+00  1.06828862E+00  1.68367088E+00
  2    2    2      H    1   --   7.91840290E+01  1.82444974E+00 -1.65114395E-01  1.80522119E+00
  3    3    3      H    1   --   5.15624905E+01  1.78637199E+00  4.16743972E+00  1.76862633E+00
  4    4    4      H    1   --   7.27635307E+01  1.82100041E+00  3.40641180E+00  1.79824167E+00
  5    5    1      H    1   --   4.10776548E+01  1.68489633E+00  1.06828862E+00  1.68367088E+00
  6    6    5      H    1   --   7.91855265E+01  1.82447238E+00  3.37535101E-02  1.80524021E+00
  7    7    3      H    1   --   5.15624905E+01  1.78637199E+00  4.16743972E+00  1.76862633E+00
  8    8    4      H    1   --   7.27635307E+01  1.82100041E+00  3.40641180E+00  1.79824167E+00
  9    9    6      H    1   --   4.10310651E+01  1.68494960E+00  9.41763233E-02  1.68372604E+00
  10   10   5      H    1   --   7.91855265E+01  1.82447238E+00  3.37535101E-02  1.80524021E+00
  11   11   7      H    1   --   5.15938243E+01  1.78677422E+00  2.27838261E+00  1.76905056E+00
  12   12   8      H    1   --   7.27836253E+01  1.82111687E+00  7.03527447E-01  1.79836228E+00
  13   13   6      H    1   --   4.10310651E+01  1.68494960E+00  9.41763233E-02  1.68372604E+00
  14   14   9      H    1   --   8.19969653E+01  1.84882817E+00 -1.58199868E+00  1.83109650E+00
  15   15   7      H    1   --   5.15938243E+01  1.78677422E+00  2.27838261E+00  1.76905056E+00
  16   16   8      H    1   --   7.27836253E+01  1.82111687E+00  7.03527447E-01  1.79836228E+00
  17   17   10     H    1   --   4.10820024E+01  1.68468689E+00  7.65070952E-01  1.68347672E+00
  18   18   9      H    1   --   8.19969653E+01  1.84882817E+00 -1.58199868E+00  1.83109650E+00
  19   19   11     H    1   --   5.15508310E+01  1.78629824E+00  2.43818483E+00  1.76856921E+00
  20   20   12     H    1   --   7.27508740E+01  1.82093044E+00  5.69042476E-01  1.79816379E+00
  21   21   10     H    1   --   4.10820024E+01  1.68468689E+00  7.65070952E-01  1.68347672E+00
  22   22   2      H    1   --   7.91840290E+01  1.82444974E+00 -1.65114395E-01  1.80522119E+00
  23   23   11     H    1   --   5.15508310E+01  1.78629824E+00  2.43818483E+00  1.76856921E+00
  24   24   12     H    1   --   7.27508740E+01  1.82093044E+00  5.69042476E-01  1.79816379E+00
  25   25   13     N    7   --   9.28753249E+01  8.92827331E+00  1.35206517E+00  6.90611284E+00
  26   26   14     N    7   --   7.53414223E+01  8.80449393E+00  1.52755056E-01  6.79721618E+00
  27   27   15     N    7   --   9.28625348E+01  8.93491611E+00  1.15143678E+00  6.90588701E+00
  28   28   16     N    7   --   7.53344239E+01  8.80611971E+00  2.79805035E-01  6.79741266E+00
  29   29   15     N    7   --   9.28625348E+01  8.93491611E+00  1.15143678E+00  6.90588701E+00
  30   30   16     N    7   --   7.53344239E+01  8.80611971E+00  2.79805035E-01  6.79741266E+00
  31   31   17     N    7   --   9.28608428E+01  8.93935247E+00  1.52864619E+00  6.90585156E+00
  32   32   18     N    7   --   7.55296203E+01  8.82924654E+00  7.60281098E-01  6.81296186E+00
  33   33   17     N    7   --   9.28608428E+01  8.93935247E+00  1.52864619E+00  6.90585156E+00
  34   34   18     N    7   --   7.55296203E+01  8.82924654E+00  7.60281098E-01  6.81296186E+00
  35   35   13     N    7   --   9.28753249E+01  8.92827331E+00  1.35206517E+00  6.90611284E+00
  36   36   14     N    7   --   7.53414223E+01  8.80449393E+00  1.52755056E-01  6.79721618E+00
  37   37   19     Mg   12  --   3.72271061E+01  1.09106772E+01 -8.23953445E+00  3.84194321E-01
  38   38   20     Mg   12  --   3.56278966E+01  1.04497250E+01 -1.28166708E+00  3.63831275E-01
  39   39   21     Mg   12  --   3.72277294E+01  1.09086996E+01 -8.25038010E+00  3.84213298E-01
  40   40   20     Mg   12  --   3.56278966E+01  1.04497250E+01 -1.28166708E+00  3.63831275E-01
  41   41   21     Mg   12  --   3.72277294E+01  1.09086996E+01 -8.25038010E+00  3.84213298E-01
  42   42   22     Mg   12  --   3.56317672E+01  1.03296976E+01 -4.08463796E-01  3.63867073E-01
  43   43   23     Mg   12  --   3.93016348E+01  1.01190158E+01  2.11083017E+00  3.72158841E-01
  44   44   22     Mg   12  --   3.56317672E+01  1.03296976E+01 -4.08463796E-01  3.63867073E-01
  45   45   23     Mg   12  --   3.93016348E+01  1.01190158E+01  2.11083017E+00  3.72158841E-01
  46   46   24     Mg   12  --   3.56620604E+01  1.08162645E+01 -8.53090691E-01  3.63935537E-01
  47   47   19     Mg   12  --   3.72271061E+01  1.09106772E+01 -8.23953445E+00  3.84194321E-01
  48   48   24     Mg   12  --   3.56620604E+01  1.08162645E+01 -8.53090691E-01  3.63935537E-01
  49   49   25     Ti   22  --   5.10870532E+01  1.96047839E+01 -3.12957424E-01  1.00732341E+01
  50   50   26     Ti   22  --   6.02268262E+01  2.00085615E+01 -1.09348910E-01  1.04129941E+01
  51   51   25     Ti   22  --   5.10870532E+01  1.96047839E+01 -3.12957424E-01  1.00732341E+01
  52   52   26     Ti   22  --   6.02268262E+01  2.00085615E+01 -1.09348910E-01  1.04129941E+01
  53   53   27     Ti   22  --   5.07717508E+01  1.93162965E+01 -3.35933307E-01  1.00636172E+01
  54   54   28     Ti   22  --   6.02205152E+01  2.03803068E+01 -8.31527676E-01  1.04130620E+01
  55   55   27     Ti   22  --   5.07717508E+01  1.93162965E+01 -3.35933307E-01  1.00636172E+01
  56   56   28     Ti   22  --   6.02205152E+01  2.03803068E+01 -8.31527676E-01  1.04130620E+01
  57   57   29     Ti   22  --   5.10786332E+01  1.97561778E+01 -4.17493108E-01  1.00731149E+01
  58   58   30     Ti   22  --   6.02391694E+01  1.98812525E+01 -7.25881925E-02  1.04128913E+01
  59   59   29     Ti   22  --   5.10786332E+01  1.97561778E+01 -4.17493108E-01  1.00731149E+01
  60   60   30     Ti   22  --   6.02391694E+01  1.98812525E+01 -7.25881925E-02  1.04128913E+01
------------------------------------------------------------------------------------------------
  Sum                            3.59133746E+03  5.14197272E+02  5.95995475E-13  2.52000003E+02
```

critic2 took 7.6 s, reading the grids included, with 16 threads (AMD EPYC).

The error bar is the size of the change in each element's mean. It covers the settings, but neither the functional nor the choice of how to divide space.

| Element | First run (e) | Lighter settings (e) | ± |
| --- | --- | --- | --- |
| Mg | +1.629 | +1.628 | 0.001 |
| Ti | +1.757 | +1.759 | 0.002 |
| H | -0.766 | -0.766 | 0.001 |
| N | -1.855 | -1.854 | 0.000 |

Hirshfeld's rule divides space otherwise. It shares the density at each point among the atoms in proportion to their free, neutral densities, and usually gives smaller charges. Here it was applied to the smooth valence density of the first run.

```
* Integrated atomic properties
# Integrable properties 1 to 4
# Id   cp   ncp   Name  Z   mult     Volume            Pop             Lap          electrons
  1    1    1      H    1   --   2.26426994E+01  1.11512548E+00  1.73159951E-01  1.10889921E+00
  2    2    2      H    1   --   3.70265022E+01  1.15149084E+00 -2.65766065E-01  1.11815646E+00
  3    3    3      H    1   --   2.58826809E+01  1.12770248E+00 -3.78321651E-02  1.09542869E+00
  4    4    4      H    1   --   3.47797061E+01  1.14937869E+00 -2.10992066E-01  1.10857836E+00
  5    5    1      H    1   --   2.26426994E+01  1.11512548E+00  1.73159951E-01  1.10889921E+00
  6    6    5      H    1   --   3.70278545E+01  1.15146403E+00 -2.65587391E-01  1.11813303E+00
  7    7    3      H    1   --   2.58826809E+01  1.12770248E+00 -3.78321651E-02  1.09542869E+00
  8    8    4      H    1   --   3.47797061E+01  1.14937869E+00 -2.10992066E-01  1.10857836E+00
  9    9    6      H    1   --   2.26257381E+01  1.11551530E+00  1.75313979E-01  1.10929032E+00
  10   10   5      H    1   --   3.70278545E+01  1.15146403E+00 -2.65587391E-01  1.11813303E+00
  11   11   7      H    1   --   2.58832521E+01  1.12770768E+00 -3.82536662E-02  1.09542119E+00
  12   12   8      H    1   --   3.47820114E+01  1.14939423E+00 -2.11043408E-01  1.10860975E+00
  13   13   6      H    1   --   2.26257381E+01  1.11551530E+00  1.75313979E-01  1.10929032E+00
  14   14   9      H    1   --   3.59959753E+01  1.13907127E+00 -3.25395346E-01  1.10740828E+00
  15   15   7      H    1   --   2.58832521E+01  1.12770768E+00 -3.82536662E-02  1.09542119E+00
  16   16   8      H    1   --   3.47820114E+01  1.14939423E+00 -2.11043408E-01  1.10860975E+00
  17   17   10     H    1   --   2.26403122E+01  1.11517172E+00  1.72985573E-01  1.10894527E+00
  18   18   9      H    1   --   3.59959753E+01  1.13907127E+00 -3.25395346E-01  1.10740828E+00
  19   19   11     H    1   --   2.58830807E+01  1.12770952E+00 -3.74388655E-02  1.09543330E+00
  20   20   12     H    1   --   3.47740693E+01  1.14933201E+00 -2.11183402E-01  1.10855017E+00
  21   21   10     H    1   --   2.26403122E+01  1.11517172E+00  1.72985573E-01  1.10894527E+00
  22   22   2      H    1   --   3.70265022E+01  1.15149084E+00 -2.65766065E-01  1.11815646E+00
  23   23   11     H    1   --   2.58830807E+01  1.12770952E+00 -3.74388655E-02  1.09543330E+00
  24   24   12     H    1   --   3.47740693E+01  1.14933201E+00 -2.11183402E-01  1.10855017E+00
  25   25   13     N    7   --   5.06263627E+01  7.38260217E+00 -2.29137950E+00  5.34627403E+00
  26   26   14     N    7   --   4.48597760E+01  7.31554998E+00 -2.10513690E+00  5.32522370E+00
  27   27   15     N    7   --   5.06258233E+01  7.37673497E+00 -2.28984849E+00  5.34625099E+00
  28   28   16     N    7   --   4.48546719E+01  7.31490128E+00 -2.10434359E+00  5.32528862E+00
  29   29   15     N    7   --   5.06258233E+01  7.37673497E+00 -2.28984849E+00  5.34625099E+00
  30   30   16     N    7   --   4.48546719E+01  7.31490128E+00 -2.10434359E+00  5.32528862E+00
  31   31   17     N    7   --   5.06255609E+01  7.37885804E+00 -2.29061975E+00  5.34624840E+00
  32   32   18     N    7   --   4.46940969E+01  7.32469860E+00 -2.08565450E+00  5.32956818E+00
  33   33   17     N    7   --   5.06255609E+01  7.37885804E+00 -2.29061975E+00  5.34624840E+00
  34   34   18     N    7   --   4.46940969E+01  7.32469860E+00 -2.08565450E+00  5.32956818E+00
  35   35   13     N    7   --   5.06263627E+01  7.38260217E+00 -2.29137950E+00  5.34627403E+00
  36   36   14     N    7   --   4.48597760E+01  7.31554998E+00 -2.10513690E+00  5.32522370E+00
  37   37   19     Mg   12  --   1.01246292E+02  1.16293795E+01  3.34478699E-01  1.78299284E+00
  38   38   20     Mg   12  --   9.66514095E+01  1.17388255E+01  1.26775190E+00  1.77959137E+00
  39   39   21     Mg   12  --   1.01244271E+02  1.16291522E+01  3.34483839E-01  1.78300483E+00
  40   40   20     Mg   12  --   9.66514095E+01  1.17388255E+01  1.26775190E+00  1.77959137E+00
  41   41   21     Mg   12  --   1.01244271E+02  1.16291522E+01  3.34483839E-01  1.78300483E+00
  42   42   22     Mg   12  --   9.66495315E+01  1.16969458E+01  1.26813191E+00  1.77956974E+00
  43   43   23     Mg   12  --   1.10393273E+02  1.23498723E+01  4.19549236E-01  1.72433790E+00
  44   44   22     Mg   12  --   9.66495315E+01  1.16969458E+01  1.26813191E+00  1.77956974E+00
  45   45   23     Mg   12  --   1.10393273E+02  1.23498723E+01  4.19549236E-01  1.72433790E+00
  46   46   24     Mg   12  --   9.67040843E+01  1.16551804E+01  1.26443157E+00  1.77921784E+00
  47   47   19     Mg   12  --   1.01246292E+02  1.16293795E+01  3.34478699E-01  1.78299284E+00
  48   48   24     Mg   12  --   9.67040843E+01  1.16551804E+01  1.26443157E+00  1.77921784E+00
  49   49   25     Ti   22  --   8.66107722E+01  2.12421428E+01  2.30465135E+00  1.16047360E+01
  50   50   26     Ti   22  --   9.55689103E+01  2.12183231E+01  8.06756748E-01  1.17522073E+01
  51   51   25     Ti   22  --   8.66107722E+01  2.12421428E+01  2.30465135E+00  1.16047360E+01
  52   52   26     Ti   22  --   9.55689103E+01  2.12183231E+01  8.06756748E-01  1.17522073E+01
  53   53   27     Ti   22  --   8.66303259E+01  2.09796404E+01  2.32648296E+00  1.16034566E+01
  54   54   28     Ti   22  --   9.55722568E+01  2.11389507E+01  8.13002614E-01  1.17522653E+01
  55   55   27     Ti   22  --   8.66303259E+01  2.09796404E+01  2.32648296E+00  1.16034566E+01
  56   56   28     Ti   22  --   9.55722568E+01  2.11389507E+01  8.13002614E-01  1.17522653E+01
  57   57   29     Ti   22  --   8.66037401E+01  2.11925373E+01  2.30942673E+00  1.16046795E+01
  58   58   30     Ti   22  --   9.55636903E+01  2.13129075E+01  7.99868037E-01  1.17522332E+01
  59   59   29     Ti   22  --   8.66037401E+01  2.11925373E+01  2.30942673E+00  1.16046795E+01
  60   60   30     Ti   22  --   9.55636903E+01  2.13129075E+01  7.99868037E-01  1.17522332E+01
------------------------------------------------------------------------------------------------
  Sum                            3.59133746E+03  5.10992532E+02 -1.82227677E-10  2.52000000E+02
```

critic2 took 26.5 s, reading the grids included, with 16 threads (Intel(R) Xeon(R) Processor).

| Element | Valence | Mean N | Hirshfeld charge (e) | Bader charge (e) |
| --- | --- | --- | --- | --- |
| Mg | 2 | 1.771 | +0.229 | +1.629 |
| Ti | 12 | 11.678 | +0.322 | +1.757 |
| H | 1 | 1.107 | -0.107 | -0.766 |
| N | 5 | 5.336 | -0.336 | -1.855 |

The nominal charges are oxidation states that were assumed with the composition, and not calculated, so they need not be this structure's. Against them the mean Bader charges are Mg +1.63 for +2 (81%), Ti +1.76 for +3 (59%), H -0.77 for -1 (77%) and N -1.85 for -3 (62%).

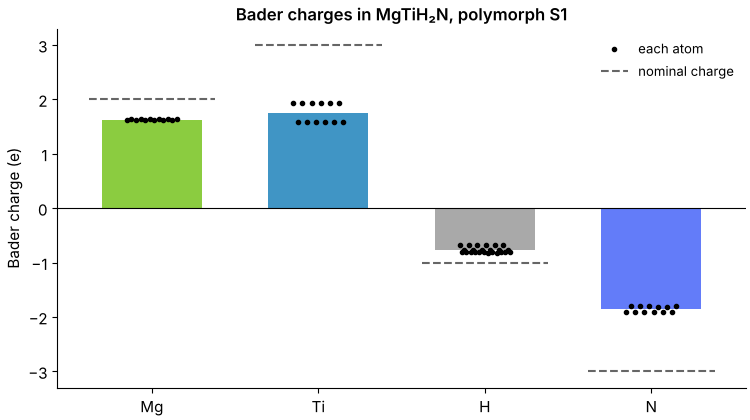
The Bader charge of each atom (dots) and each element's mean (bars), with the assumed nominal charges (dashed).

Neighbours are pairs with no third atom in the sphere that they span, and within 1.2 times either atom's nearest distance, with each distance scaled by the two covalent radii. A contact with under a fifth of the density of the densest one between the same elements is left out, as is one whose line dips twice. Along each pair's straight line the density of all electrons was interpolated, and its least value found. That lies close to the bond critical point of an unbent bond. It is low where closed shells touch, and higher where electrons are shared. Its place divides the distance into two radii.

| Pair | Distance (Å) | In the cell | Least density (e/Å³) | First radius (Å) | Second radius (Å) |
| --- | --- | --- | --- | --- | --- |
| Ti3–N5 | 2.088 | 2 | 0.588 | 1.04 | 1.04 |
| Ti3–N3 | 2.088 | 2 | 0.588 | 1.04 | 1.04 |
| Ti1–N6 | 2.095 | 2 | 0.538 | 1.05 | 1.05 |
| Ti3–N1 | 2.095 | 2 | 0.578 | 1.03 | 1.07 |
| Ti5–N6 | 2.095 | 2 | 0.539 | 1.05 | 1.05 |
| Ti1–N4 | 2.100 | 2 | 0.533 | 1.05 | 1.05 |
| Ti1–N2 | 2.100 | 2 | 0.533 | 1.05 | 1.05 |
| Ti5–N2 | 2.100 | 2 | 0.533 | 1.05 | 1.05 |
| Ti5–N4 | 2.101 | 2 | 0.533 | 1.05 | 1.05 |
| Ti3–N6 | 2.104 | 2 | 0.528 | 1.05 | 1.05 |
| Ti5–N1 | 2.107 | 2 | 0.562 | 1.03 | 1.07 |
| Ti5–N3 | 2.107 | 2 | 0.562 | 1.03 | 1.07 |
| Ti1–N5 | 2.108 | 2 | 0.561 | 1.03 | 1.08 |
| Ti1–N1 | 2.108 | 2 | 0.561 | 1.03 | 1.08 |
| Ti3–N4 | 2.110 | 2 | 0.522 | 1.05 | 1.05 |
| Ti3–N2 | 2.110 | 2 | 0.522 | 1.05 | 1.05 |
| Ti1–N3 | 2.114 | 2 | 0.552 | 1.04 | 1.08 |
| Ti5–N5 | 2.115 | 2 | 0.552 | 1.04 | 1.08 |
| Ti6–N6 | 2.116 | 2 | 0.514 | 1.04 | 1.08 |
| Ti2–N6 | 2.117 | 2 | 0.513 | 1.04 | 1.08 |
| Ti4–N6 | 2.118 | 2 | 0.512 | 1.04 | 1.08 |
| Ti2–N4 | 2.125 | 2 | 0.508 | 1.04 | 1.08 |
| Ti2–N2 | 2.126 | 2 | 0.506 | 1.04 | 1.08 |
| Ti4–N2 | 2.126 | 2 | 0.508 | 1.04 | 1.08 |
| Ti4–N4 | 2.126 | 2 | 0.507 | 1.04 | 1.08 |
| Ti6–N2 | 2.126 | 2 | 0.507 | 1.04 | 1.08 |
| Ti6–N4 | 2.126 | 2 | 0.507 | 1.04 | 1.08 |
| Ti2–H3 | 1.865 | 2 | 0.400 | 1.10 | 0.76 |
| Ti4–H7 | 1.866 | 2 | 0.400 | 1.10 | 0.77 |
| Ti6–H11 | 1.866 | 2 | 0.400 | 1.10 | 0.77 |
| Ti6–H6 | 1.875 | 2 | 0.398 | 1.11 | 0.77 |
| Ti2–H1 | 1.876 | 2 | 0.397 | 1.11 | 0.77 |
| Ti4–H10 | 1.876 | 2 | 0.397 | 1.11 | 0.77 |
| Ti2–H6 | 1.903 | 2 | 0.377 | 1.10 | 0.80 |
| Ti4–H6 | 1.903 | 2 | 0.377 | 1.10 | 0.80 |
| Ti2–H10 | 1.904 | 2 | 0.376 | 1.10 | 0.80 |
| Ti4–H1 | 1.904 | 2 | 0.375 | 1.10 | 0.80 |
| Ti6–H10 | 1.904 | 2 | 0.376 | 1.10 | 0.80 |
| Ti6–H1 | 1.905 | 2 | 0.375 | 1.10 | 0.80 |
| Mg2–N5 | 2.149 | 2 | 0.266 | 0.90 | 1.25 |
| Mg4–N3 | 2.149 | 2 | 0.266 | 0.90 | 1.25 |
| Mg6–N1 | 2.151 | 2 | 0.265 | 0.90 | 1.25 |
| Mg2–N3 | 2.164 | 2 | 0.258 | 0.91 | 1.26 |
| Mg2–N1 | 2.164 | 2 | 0.258 | 0.91 | 1.26 |
| Mg4–N5 | 2.164 | 2 | 0.258 | 0.91 | 1.26 |
| Mg4–N1 | 2.164 | 2 | 0.258 | 0.91 | 1.26 |
| Mg6–N3 | 2.166 | 2 | 0.256 | 0.91 | 1.26 |
| Mg6–N5 | 2.166 | 2 | 0.257 | 0.91 | 1.26 |
| Ti1–Ti6 | 2.947 | 2 | 0.200 | 1.44 | 1.50 |
| Ti1–Ti4 | 2.948 | 2 | 0.199 | 1.44 | 1.50 |
| Ti2–Ti5 | 2.948 | 2 | 0.200 | 1.50 | 1.44 |
| Ti5–Ti6 | 2.948 | 2 | 0.200 | 1.44 | 1.50 |
| Ti1–Ti2 | 2.957 | 2 | 0.196 | 1.45 | 1.51 |
| Ti2–Ti3 | 2.958 | 2 | 0.196 | 1.51 | 1.45 |
| Ti3–Ti4 | 2.958 | 2 | 0.197 | 1.45 | 1.51 |
| Ti4–Ti5 | 2.958 | 2 | 0.196 | 1.51 | 1.45 |
| Ti3–Ti6 | 2.968 | 2 | 0.193 | 1.45 | 1.51 |
| Mg5–H12 | 1.886 | 2 | 0.234 | 0.94 | 0.94 |
| Mg5–H8 | 1.886 | 2 | 0.234 | 0.94 | 0.94 |
| Mg5–H4 | 1.886 | 2 | 0.234 | 0.94 | 0.94 |
| Mg3–H4 | 1.924 | 2 | 0.212 | 0.94 | 0.98 |
| Mg1–H4 | 1.925 | 2 | 0.212 | 0.94 | 0.98 |
| Mg1–H8 | 1.925 | 2 | 0.212 | 0.94 | 0.98 |
| Mg1–H12 | 1.925 | 2 | 0.212 | 0.94 | 0.98 |
| Mg3–H12 | 1.925 | 2 | 0.212 | 0.94 | 0.98 |
| Mg3–H8 | 1.925 | 2 | 0.212 | 0.94 | 0.98 |
| Mg1–H11 | 1.949 | 2 | 0.197 | 0.96 | 0.99 |
| Mg1–H3 | 1.949 | 2 | 0.197 | 0.96 | 0.99 |
| Mg3–H7 | 1.949 | 2 | 0.197 | 0.96 | 0.99 |
| Mg3–H3 | 1.949 | 2 | 0.197 | 0.96 | 0.99 |
| Mg3–H11 | 1.949 | 2 | 0.197 | 0.96 | 0.99 |
| Mg1–H7 | 1.950 | 2 | 0.197 | 0.96 | 0.99 |
| Mg6–H5 | 1.984 | 2 | 0.191 | 0.97 | 1.01 |
| Mg6–H2 | 1.984 | 2 | 0.191 | 0.97 | 1.01 |
| Mg2–H5 | 1.986 | 2 | 0.190 | 0.97 | 1.01 |
| Mg2–H2 | 1.986 | 2 | 0.190 | 0.97 | 1.01 |
| Mg4–H2 | 1.986 | 2 | 0.190 | 0.97 | 1.01 |
| Mg4–H5 | 1.986 | 2 | 0.190 | 0.97 | 1.01 |
| Mg5–H7 | 2.060 | 2 | 0.151 | 1.01 | 1.05 |
| Mg5–H3 | 2.061 | 2 | 0.151 | 1.01 | 1.05 |
| Mg5–H11 | 2.061 | 2 | 0.151 | 1.01 | 1.05 |
| Mg6–H9 | 2.071 | 2 | 0.154 | 0.99 | 1.08 |
| Mg4–H9 | 2.072 | 2 | 0.153 | 0.99 | 1.08 |
| Mg2–H9 | 2.073 | 2 | 0.153 | 1.00 | 1.08 |
| Mg5–H9 | 2.178 | 2 | 0.120 | 1.05 | 1.13 |
| Mg6–Ti1 | 3.004 | 2 | 0.136 | 1.08 | 1.92 |
| Mg6–Ti5 | 3.004 | 2 | 0.136 | 1.08 | 1.92 |
| Mg4–Ti1 | 3.005 | 2 | 0.136 | 1.08 | 1.92 |
| Mg2–Ti5 | 3.006 | 2 | 0.136 | 1.08 | 1.92 |
| Mg2–Ti1 | 3.006 | 2 | 0.136 | 1.08 | 1.92 |
| Mg4–Ti5 | 3.006 | 2 | 0.136 | 1.08 | 1.92 |

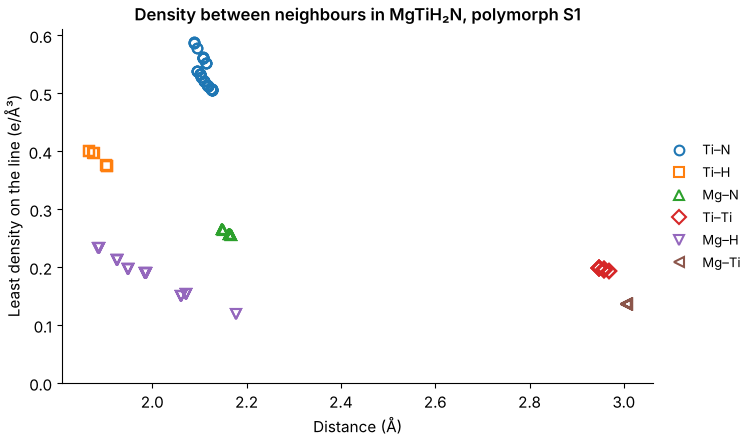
The least electron density on the straight line between each pair of neighbours, against their distance.

This is the density in e/Å³ along the densest contact of each pair of elements, against the share of the way from the first atom to the second.

| Share | Ti–N, 2.09 Å | Ti–H, 1.87 Å | Mg–N, 2.15 Å | Ti–Ti, 2.95 Å | Mg–H, 1.89 Å | Mg–Ti, 3.01 Å |
| --- | --- | --- | --- | --- | --- | --- |
| 0.15 | 12.2 | 15.4 | 14.9 | 7.85 | 20.6 | 4.75 |
| 0.20 | 8.65 | 9.69 | 5.77 | 3.69 | 9.26 | 1.21 |
| 0.25 | 5.45 | 6.97 | 2.16 | 1.47 | 3.93 | 0.36 |
| 0.30 | 3.01 | 4.33 | 0.853 | 0.604 | 1.67 | 0.169 |
| 0.35 | 1.61 | 2.48 | 0.404 | 0.315 | 0.749 | 0.137 |
| 0.40 | 0.929 | 1.4 | 0.275 | 0.228 | 0.388 | 0.14 |
| 0.45 | 0.65 | 0.813 | 0.278 | 0.204 | 0.26 | 0.149 |
| 0.50 | 0.588 | 0.533 | 0.347 | 0.2 | 0.234 | 0.159 |
| 0.55 | 0.656 | 0.421 | 0.469 | 0.207 | 0.256 | 0.173 |
| 0.60 | 0.832 | 0.401 | 0.661 | 0.237 | 0.306 | 0.2 |
| 0.65 | 1.13 | 0.436 | 0.961 | 0.332 | 0.378 | 0.277 |
| 0.70 | 1.57 | 0.518 | 1.4 | 0.637 | 0.48 | 0.53 |
| 0.75 | 2.18 | 0.653 | 2.02 | 1.53 | 0.627 | 1.31 |
| 0.80 | 2.95 | 0.853 | 2.82 | 3.79 | 0.834 | 3.41 |
| 0.85 | 3.97 | 1.14 | 3.84 | 7.99 | 1.12 | 7.54 |

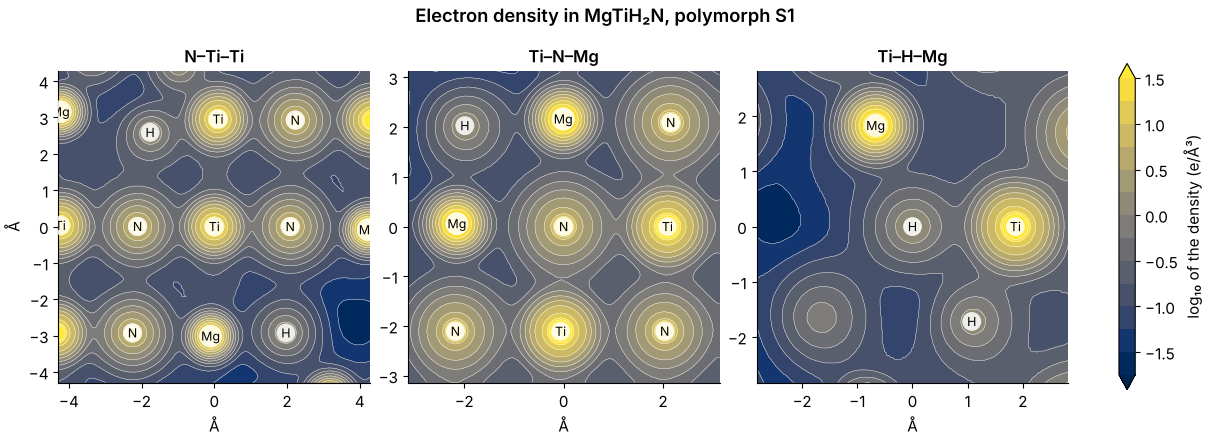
The density of all electrons in planes through N–Ti–Ti, Ti–N–Mg and Ti–H–Mg, with contours a quarter of a decade apart. Atoms within 0.35 Å of a plane are labelled.

The electron localisation function, ELF, is near 1 where electrons pair, 0.5 in a uniform gas, and near 0 between closed shells. It was found from the smooth valence orbitals on a grid of 32×32×140 points, so it is only qualitative near a nucleus, and means nothing inside the cores. These are its values along the same lines.

| Share | Ti–N | Ti–H | Mg–N | Ti–Ti | Mg–H | Mg–Ti |
| --- | --- | --- | --- | --- | --- | --- |
| 0.25 | 0.82 | 0.82 | 0.05 | 0.57 | 0.07 | 0.03 |
| 0.30 | 0.75 | 0.80 | 0.15 | 0.23 | 0.27 | 0.06 |
| 0.35 | 0.55 | 0.70 | 0.31 | 0.10 | 0.52 | 0.10 |
| 0.40 | 0.29 | 0.52 | 0.48 | 0.10 | 0.73 | 0.12 |
| 0.45 | 0.19 | 0.29 | 0.62 | 0.14 | 0.86 | 0.13 |
| 0.50 | 0.26 | 0.15 | 0.72 | 0.17 | 0.94 | 0.13 |
| 0.55 | 0.47 | 0.15 | 0.77 | 0.14 | 0.98 | 0.11 |
| 0.60 | 0.70 | 0.29 | 0.81 | 0.10 | 0.99 | 0.08 |
| 0.65 | 0.81 | 0.53 | 0.84 | 0.11 | 0.99 | 0.08 |
| 0.70 | 0.83 | 0.81 | 0.84 | 0.27 | 1.00 | 0.19 |
| 0.75 | 0.80 | 0.97 | 0.81 | 0.61 | 1.00 | 0.53 |

| Pair | Mean ELF where the density is least |
| --- | --- |
| Ti–N | 0.20 |
| Ti–H | 0.22 |
| Mg–N | 0.54 |
| Ti–Ti | 0.16 |
| Mg–H | 0.80 |
| Mg–Ti | 0.10 |

Only the outer shell of Mg counts in this ELF, which raises it beside that element even where a bond is ionic. A high value there doesn't show covalent bonding.

Its maxima above 0.6 that lie over 0.45 Å from every nucleus mark bonding pairs, lone pairs, or the closed outer shell of an anion or a cation. One this close to a heavy atom can lie inside its core. In a void with almost no density the function is unreliable. Those over 0.5 Å beyond the nearest atom's covalent radius aren't listed. This is the highest beside each site.

| Nearest site | ELF | Fractional position | Distance (Å) | Next nearest | Its distance (Å) |
| --- | --- | --- | --- | --- | --- |
| N5 | 0.85 | 0.969 0.469 0.929 | 0.70 | Mg2 | 1.81 |
| N3 | 0.85 | 0.812 0.312 0.429 | 0.71 | Mg2 | 1.76 |
| N1 | 0.85 | 0.125 0.625 0.429 | 0.71 | Mg2 | 1.77 |
| Ti2 | 0.83 | 0.781 0.438 0.607 | 0.49 | H1 | 1.64 |
| N4 | 0.83 | 0.500 0.312 0.536 | 0.66 | Ti3 | 1.75 |
| N2 | 0.83 | 0.688 0.812 0.036 | 0.65 | Ti1 | 1.75 |
| Ti6 | 0.83 | 0.281 0.688 0.607 | 0.51 | H1 | 1.65 |
| N6 | 0.83 | 0.156 0.000 0.536 | 0.65 | Ti5 | 1.74 |
| Ti3 | 0.83 | 0.156 0.250 0.521 | 0.50 | N6 | 1.61 |
| Ti4 | 0.83 | 0.094 0.438 0.107 | 0.49 | H6 | 1.68 |
| Ti5 | 0.83 | 0.844 0.906 0.521 | 0.50 | N2 | 1.61 |
| Ti1 | 0.83 | 0.406 0.750 0.521 | 0.50 | N6 | 1.61 |

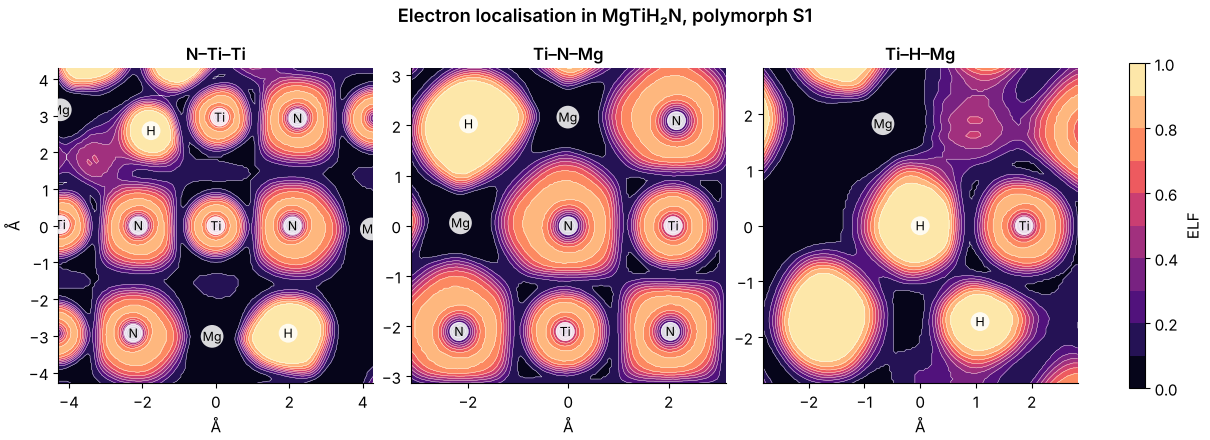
The electron localisation function of the valence electrons in planes through N–Ti–Ti, Ti–N–Mg and Ti–H–Mg. Atoms within 0.35 Å of a plane are labelled, and values inside their cores mean nothing. Any specks or ragged edges where the density is low are numerical noise.

VASP averages an electron's electrostatic energy in the smooth density over a small sphere round each nucleus. Between atoms of one element, a lower energy tends to bind the core electrons more tightly. It isn't a core level, which also feels exchange and correlation, and the true shape of the atom's own shells inside its sphere. So calculated core levels can split by more or less. These are VASP's values in eV, with the atoms in order of atomic number.

```
 average (electrostatic) potential at core
       1 -30.3333       2 -28.5167       3 -30.1178       4 -29.3859       5 -30.3333
       6 -28.5175       7 -30.1178       8 -29.3859       9 -30.3401      10 -28.5175
      11 -30.1179      12 -29.3843      13 -30.3401      14 -28.9808      15 -30.1179
      16 -29.3843      17 -30.3342      18 -28.9808      19 -30.1173      20 -29.3870
      21 -30.3342      22 -28.5167      23 -30.1173      24 -29.3870      25-119.2129
      26-120.4960      27-119.2135      28-120.4972      29-119.2135      30-120.4972
      31-119.2135      32-120.5335      33-119.2135      34-120.5335      35-119.2129
      36-120.4960      37 -38.5802      38 -37.7408      39 -38.5802      40 -37.7408
      41 -38.5802      42 -37.7415      43 -38.9064      44 -37.7415      45 -38.9064
      46 -37.7505      47 -38.5802      48 -37.7505      49-103.4594      50-102.7550
      51-103.4594      52-102.7550      53-103.4662      54-102.7556      55-103.4662
      56-102.7556      57-103.4579      58-102.7531      59-103.4579      60-102.7531
```

| Site | Energy at the core (eV) | Below the element's mean (eV) | Madelung potential of the Bader charges (V) | Of the nominal charges (V) |
| --- | --- | --- | --- | --- |
| Mg1 | -38.580 | +0.36 | -16.79 | -17.35 |
| Mg2 | -37.741 | -0.48 | -19.48 | -32.63 |
| Mg3 | -38.580 | +0.36 | -16.79 | -17.35 |
| Mg4 | -37.742 | -0.48 | -19.48 | -32.62 |
| Mg5 | -38.906 | +0.69 | -17.38 | -19.89 |
| Mg6 | -37.751 | -0.47 | -19.46 | -32.58 |
| Ti1 | -103.459 | +0.35 | -24.23 | -40.18 |
| Ti2 | -102.755 | -0.35 | -18.79 | -25.98 |
| Ti3 | -103.466 | +0.36 | -24.46 | -40.48 |
| Ti4 | -102.756 | -0.35 | -18.78 | -25.98 |
| Ti5 | -103.458 | +0.35 | -24.23 | -40.19 |
| Ti6 | -102.753 | -0.35 | -18.79 | -25.98 |
| H1 | -30.333 | +0.71 | +10.13 | +25.03 |
| H2 | -28.517 | -1.11 | +9.42 | +5.56 |
| H3 | -30.118 | +0.49 | +12.01 | +22.27 |
| H4 | -29.386 | -0.24 | +11.10 | +14.04 |
| H5 | -28.517 | -1.11 | +9.42 | +5.56 |
| H6 | -30.340 | +0.71 | +10.14 | +25.06 |
| H7 | -30.118 | +0.49 | +12.01 | +22.27 |
| H8 | -29.384 | -0.24 | +11.10 | +14.04 |
| H9 | -28.981 | -0.65 | +10.18 | +6.61 |
| H10 | -30.334 | +0.71 | +10.13 | +25.04 |
| H11 | -30.117 | +0.49 | +12.01 | +22.27 |
| H12 | -29.387 | -0.24 | +11.11 | +14.05 |
| N1 | -119.213 | -0.65 | +20.95 | +25.46 |
| N2 | -120.496 | +0.63 | +20.52 | +38.32 |
| N3 | -119.213 | -0.65 | +20.95 | +25.47 |
| N4 | -120.497 | +0.64 | +20.53 | +38.33 |
| N5 | -119.213 | -0.65 | +20.95 | +25.47 |
| N6 | -120.534 | +0.67 | +20.68 | +38.47 |

The Madelung potentials are Ewald sums over point charges at the other nuclei. A higher one binds electrons more tightly, but it leaves out the atom's own charge and the shapes of its neighbours, so it need not follow small shifts. Their energy, E = ½ Σ qV, is -12.30 eV per atom with the Bader charges and -27.96 with the nominal ones.
